# The search for the structures of Ru5W3O20

The nominal charges in Ru5W3O20 are Ru +5, W +5 and O -2. A search relaxed 30111 starts, in cells of up to 56 atoms, and found 2901 distinct states, numbered from the lowest. These energies come from a learned interatomic potential, not from DFT, and are for static structures at zero pressure. They are in meV per atom above the lowest state. A structure is given by its space group, its conventional cell in Å and degrees, and one atom of each site, with its Wyckoff position and fractional coordinates. Wave vectors and meshes refer to the primitive cell that was calculated, which isn't always the one printed. An atom's neighbours are those within 1.2 times the distance of its nearest, with each distance scaled by the two atoms' covalent radii, and any within the sum of those radii.

## The course of the search

Of the states, 9 lie within 5 meV/atom of the lowest, 132 within 10, 1104 within 25, 1378 within 50 and 1511 within 100. After the first search, 3 more lineages each began from starts of their own, and then all were merged. Before the merger the first search ended at +0.5 meV/atom, and the others at +0.4, +0.5 and 0.0. No start reached the lowest state directly: it came from changing or reordering another. Within 50 meV/atom of it, starts reached 1374 states, 783 of them only once and 190 twice. By the Chao1 estimate about 1603 more in that range were missed.

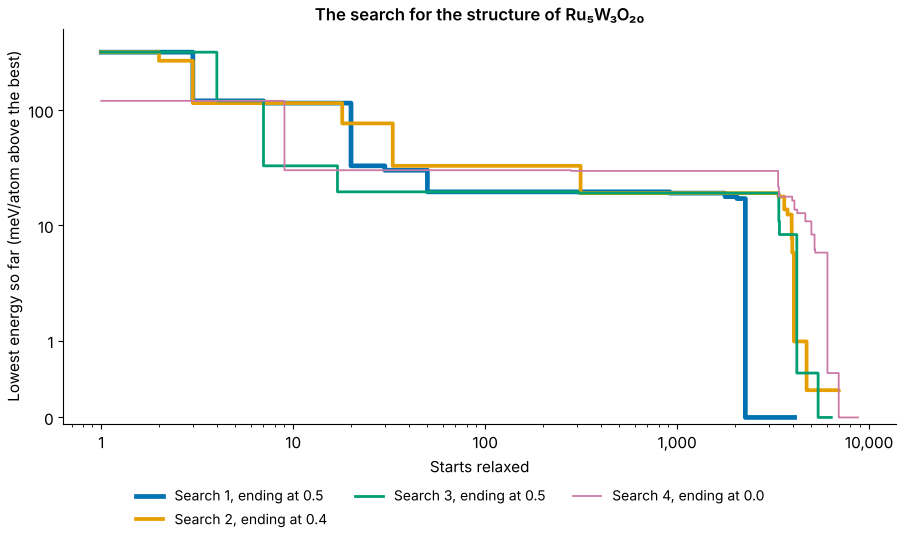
The lowest energy against the number of starts in 4 independent searches, which ended at 0.5, 0.4, 0.5 and 0.0 meV/atom above the lowest state. The curves use each state's final energy, so a curve can fall below the end that its search recorded. They were then merged, and 3,960 more starts, not shown, found nothing lower. The energy axis is linear up to 1 meV/atom and logarithmic above.

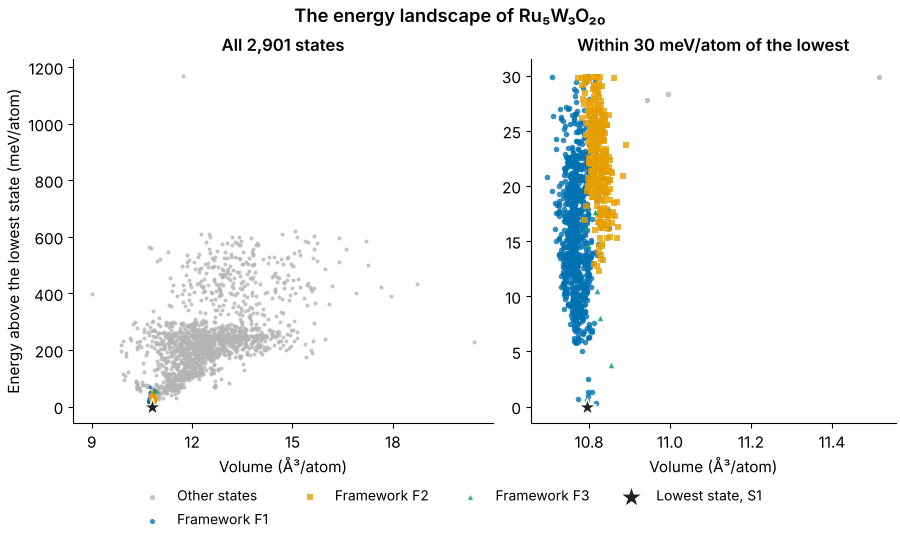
The energy and volume of the 2,901 states that the search relaxed fully, of which 1,247 lie within 30 meV/atom of the lowest. The lowest, S1, has space group C2 and 10.79 Å³/atom. Only the lower starts were followed to the end, so high states are under-counted. A framework's colour marks any state that loosely matches its geometry, in a cell of any size.

## The low-lying structures

S1, with 28 atoms in the cell that was calculated:
C2; a 9.970, b 14.696, c 4.618, α 90.0, β 116.7, γ 90.0
Ru 2a 0.500 0.553 0.000
Ru 2b 0.500 0.046 0.500
Ru 4c 0.253 0.148 0.752
Ru 2b 0.500 0.251 0.500
W 4c 0.762 0.871 0.775
W 2a 0.500 0.765 0.000
O 4c 0.393 0.151 0.213
O 4c 0.641 0.753 0.823
O 4c 0.358 0.254 0.680
O 4c 0.627 0.948 0.796
O 4c 0.125 0.952 0.301
O 4c 0.366 0.060 0.665
O 4c 0.620 0.842 0.311
O 4c 0.380 0.347 0.192
O 4c 0.133 0.063 0.833
O 4c 0.607 0.657 0.282
Ru has 6 O at 1.81–2.03 Å; W has 6 O at 1.78–2.19 Å.
Volume 10.79 Å³/atom. Energy 0.0 meV/atom.
By those neighbours, the Ru polyhedra share corners and edges with one another and form sheets; the W polyhedra share corners with one another and form chains. All the bonds between cations and anions together form a three-dimensional network.

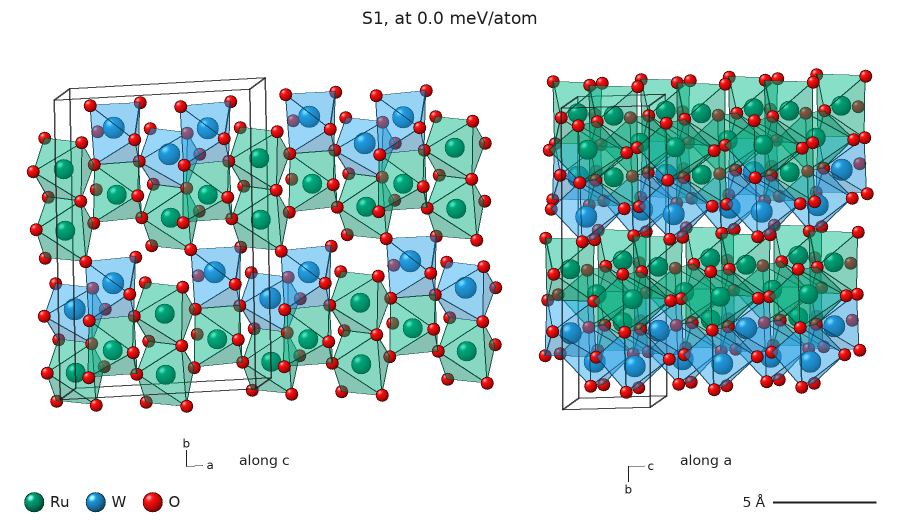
S1, at 0.0 meV/atom, seen along c (left) and along a (right), with its conventional cell outlined. Polyhedra are drawn round Ru and W.

S2, with 56 atoms in the cell that was calculated:
P21; a 8.912, b 4.623, c 14.704, α 90.0, β 90.1, γ 90.0
Ru 2a 0.879 0.496 0.451
Ru 2a 0.126 0.499 0.056
Ru 2a 0.875 0.998 0.150
Ru 2a 0.624 0.499 0.055
Ru 2a 0.376 0.999 0.153
W 2a 0.115 0.011 0.329
W 2a 0.374 0.499 0.440
W 2a 0.639 0.985 0.332
O 2a 0.008 0.297 0.141
O 2a 0.256 0.692 0.361
O 2a 0.245 0.180 0.645
O 2a 0.269 0.176 0.049
O 2a 0.015 0.818 0.447
O 2a 0.233 0.676 0.953
O 2a 0.995 0.309 0.355
O 2a 0.244 0.700 0.142
O 2a 0.258 0.200 0.860
O 2a 0.237 0.182 0.449
O 2a 0.982 0.820 0.047
O 2a 0.269 0.668 0.549
O 2a 0.248 0.168 0.253
O 2a 0.002 0.820 0.250
O 2a 0.250 0.673 0.748
O 2a 0.508 0.298 0.142
O 2a 0.515 0.818 0.453
O 2a 0.494 0.310 0.362
O 2a 0.483 0.822 0.049
O 2a 0.503 0.836 0.255
Ru has 6 O at 1.82–2.04 Å; W has 6 O at 1.77–2.23 Å.
Volume 10.82 Å³/atom. Energy +0.4 meV/atom.
By those neighbours, the Ru polyhedra share corners and edges with one another and form chains and sheets; the W polyhedra share corners and edges with one another and form chains. All the bonds between cations and anions together form a three-dimensional network.

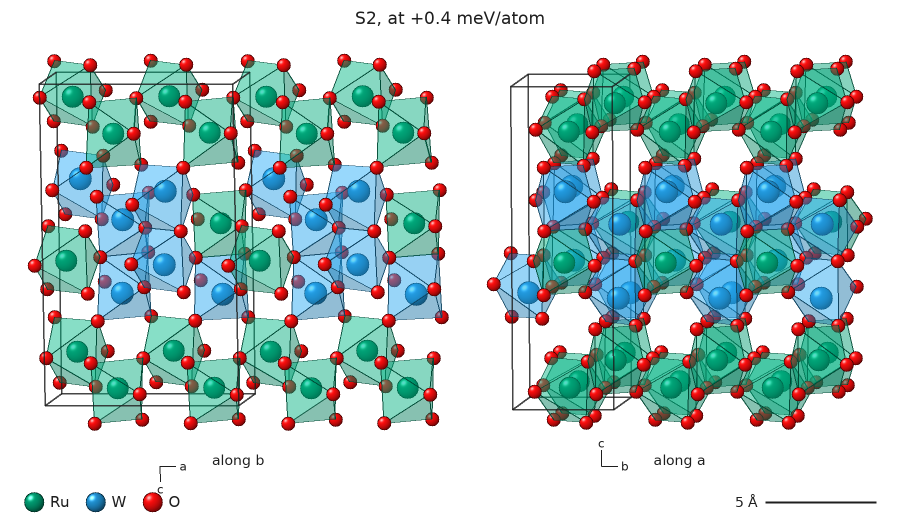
S2, at +0.4 meV/atom, seen along b (left) and along a (right), with its conventional cell outlined. Polyhedra are drawn round Ru and W.

S3, with 28 atoms in the cell that was calculated:
P1; a 4.453, b 7.702, c 9.239, α 72.5, β 89.1, γ 89.7
Ru 0.496 0.612 0.099
Ru 0.504 0.611 0.594
Ru 0.999 0.805 0.799
Ru 0.000 0.406 0.399
Ru 0.000 0.813 0.296
W 0.000 0.378 0.905
W 0.486 0.164 0.698
W 0.515 0.167 0.220
O 0.237 0.223 0.041
O 0.732 0.783 0.953
O 0.267 0.782 0.656
O 0.757 0.214 0.355
O 0.716 0.398 0.062
O 0.209 0.593 0.940
O 0.789 0.593 0.764
O 0.283 0.403 0.240
O 0.265 0.788 0.152
O 0.762 0.223 0.847
O 0.783 0.605 0.260
O 0.283 0.397 0.739
O 0.744 0.009 0.160
O 0.255 0.006 0.835
O 0.249 0.010 0.334
O 0.244 0.214 0.538
O 0.736 0.787 0.454
O 0.717 0.402 0.559
O 0.218 0.605 0.437
O 0.752 0.006 0.662
Ru has 6 O at 1.81–2.03 Å; W has 6 O at 1.78–2.15 Å.
Volume 10.79 Å³/atom. Energy +0.6 meV/atom.
By those neighbours, the Ru polyhedra share corners and edges with one another and form sheets; the W polyhedra share corners with one another and form chains. All the bonds between cations and anions together form a three-dimensional network.

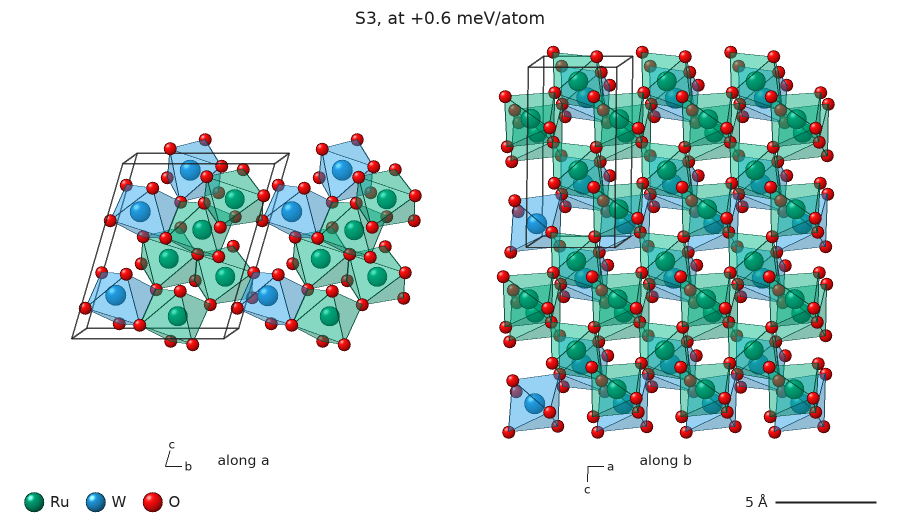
S3, at +0.6 meV/atom, seen along a (left) and along b (right), with its conventional cell outlined. Polyhedra are drawn round Ru and W.

S4, with 56 atoms in the cell that was calculated:
P1; a 4.654, b 8.902, c 14.562, α 89.9, β 89.8, γ 89.5
Ru 0.499 0.002 0.702
Ru 0.998 0.250 0.808
Ru 0.005 0.007 0.193
Ru 0.002 0.239 0.595
Ru 0.502 0.002 0.493
Ru 0.502 0.007 0.908
Ru 0.487 0.245 0.086
Ru 0.999 0.754 0.809
Ru 0.999 0.765 0.596
Ru 0.493 0.497 0.906
W 0.503 0.240 0.309
W 0.501 0.503 0.688
W 0.498 0.764 0.307
W 0.998 0.498 0.184
W 0.004 0.504 0.413
W 0.515 0.760 0.081
O 0.333 0.876 0.393
O 0.676 0.109 0.599
O 0.810 0.882 0.102
O 0.197 0.138 0.896
O 0.199 0.122 0.290
O 0.827 0.863 0.703
O 0.674 0.147 0.197
O 0.320 0.894 0.804
O 0.324 0.895 0.599
O 0.676 0.130 0.394
O 0.798 0.870 0.895
O 0.186 0.119 0.107
O 0.171 0.140 0.702
O 0.804 0.886 0.285
O 0.677 0.112 0.803
O 0.320 0.854 0.196
O 0.200 0.132 0.507
O 0.803 0.873 0.507
O 0.677 0.128 0.000
O 0.318 0.877 0.003
O 0.324 0.376 0.388
O 0.691 0.617 0.609
O 0.816 0.382 0.104
O 0.194 0.632 0.894
O 0.178 0.614 0.295
O 0.815 0.354 0.700
O 0.679 0.637 0.197
O 0.322 0.394 0.798
O 0.309 0.388 0.609
O 0.685 0.632 0.387
O 0.800 0.367 0.894
O 0.189 0.618 0.106
O 0.184 0.650 0.701
O 0.829 0.391 0.295
O 0.673 0.606 0.798
O 0.324 0.366 0.197
O 0.151 0.632 0.493
O 0.853 0.374 0.493
O 0.665 0.628 0.001
O 0.330 0.372 0.998
Ru has 6 O at 1.81–2.09 Å; W has 6 O at 1.77–2.16 Å.
Volume 10.77 Å³/atom. Energy +0.7 meV/atom.
By those neighbours, the Ru polyhedra share corners and edges with one another and form sheets; the W polyhedra share corners and edges with one another and form isolated groups and chains. All the bonds between cations and anions together form a three-dimensional network.

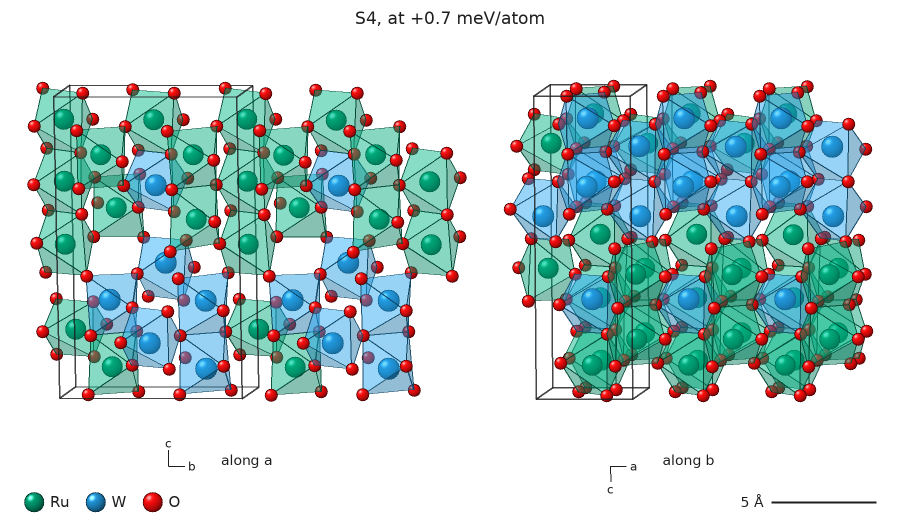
S4, at +0.7 meV/atom, seen along a (left) and along b (right), with its conventional cell outlined. Polyhedra are drawn round Ru and W.

S5, with 28 atoms in the cell that was calculated:
C2; a 4.619, b 14.691, c 8.912, α 90.0, β 90.9, γ 90.0
Ru 2a 0.500 0.258 0.000
Ru 2b 0.500 0.257 0.500
Ru 4c 0.999 0.356 0.748
Ru 2b 0.500 0.460 0.500
W 4c 0.513 0.079 0.740
W 2a 0.500 0.472 0.000
O 4c 0.319 0.361 0.607
O 4c 0.180 0.461 0.859
O 4c 0.821 0.462 0.642
O 4c 0.666 0.157 0.873
O 4c 0.680 0.159 0.375
O 4c 0.798 0.269 0.634
O 4c 0.191 0.050 0.881
O 4c 0.812 0.055 0.621
O 4c 0.200 0.270 0.868
O 4c 0.674 0.364 0.893
Ru has 6 O at 1.81–2.02 Å; W has 6 O at 1.78–2.17 Å.
Volume 10.80 Å³/atom. Energy +1.0 meV/atom.
By those neighbours, the Ru polyhedra share corners and edges with one another and form sheets; the W polyhedra share corners with one another and form chains. All the bonds between cations and anions together form a three-dimensional network.

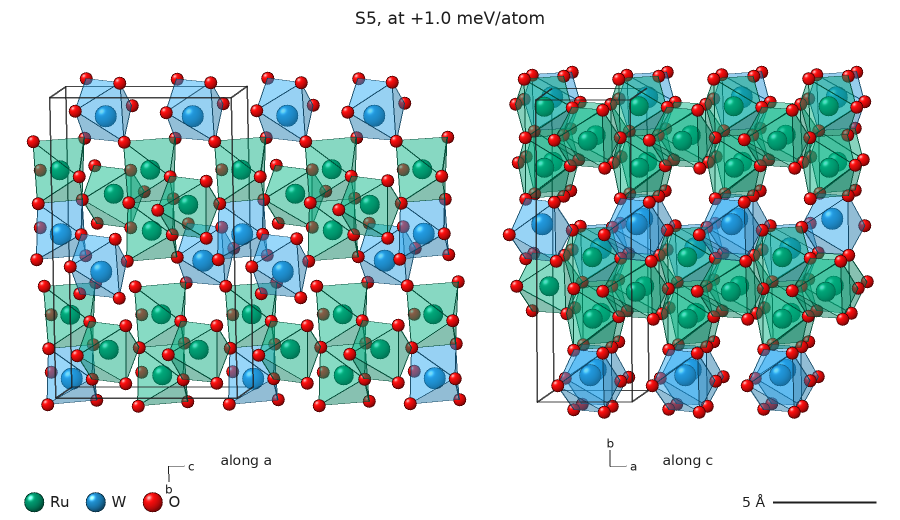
S5, at +1.0 meV/atom, seen along a (left) and along c (right), with its conventional cell outlined. Polyhedra are drawn round Ru and W.

S6, with 56 atoms in the cell that was calculated:
P21; a 9.247, b 4.454, c 14.695, α 90.0, β 90.0, γ 90.0
Ru 2a 0.876 0.997 0.153
Ru 2a 0.125 0.498 0.055
Ru 2a 0.374 0.999 0.151
Ru 2a 0.621 0.993 0.452
Ru 2a 0.625 0.498 0.056
W 2a 0.863 0.483 0.332
W 2a 0.127 0.002 0.440
W 2a 0.385 0.512 0.329
O 2a 0.286 0.719 0.446
O 2a 0.037 0.778 0.549
O 2a 0.964 0.212 0.049
O 2a 0.213 0.283 0.951
O 2a 0.210 0.246 0.747
O 2a 0.962 0.255 0.254
O 2a 0.540 0.748 0.748
O 2a 0.220 0.238 0.360
O 2a 0.972 0.262 0.637
O 2a 0.025 0.732 0.142
O 2a 0.274 0.762 0.858
O 2a 0.284 0.736 0.644
O 2a 0.225 0.263 0.141
O 2a 0.212 0.206 0.547
O 2a 0.286 0.783 0.048
O 2a 0.534 0.776 0.552
O 2a 0.464 0.214 0.048
O 2a 0.712 0.242 0.749
O 2a 0.466 0.252 0.645
O 2a 0.524 0.734 0.141
Ru has 6 O at 1.82–2.04 Å; W has 6 O at 1.78–2.18 Å.
Volume 10.81 Å³/atom. Energy +1.4 meV/atom.
By those neighbours, the Ru polyhedra share corners and edges with one another and form chains and sheets; the W polyhedra share corners and edges with one another and form chains. All the bonds between cations and anions together form a three-dimensional network.

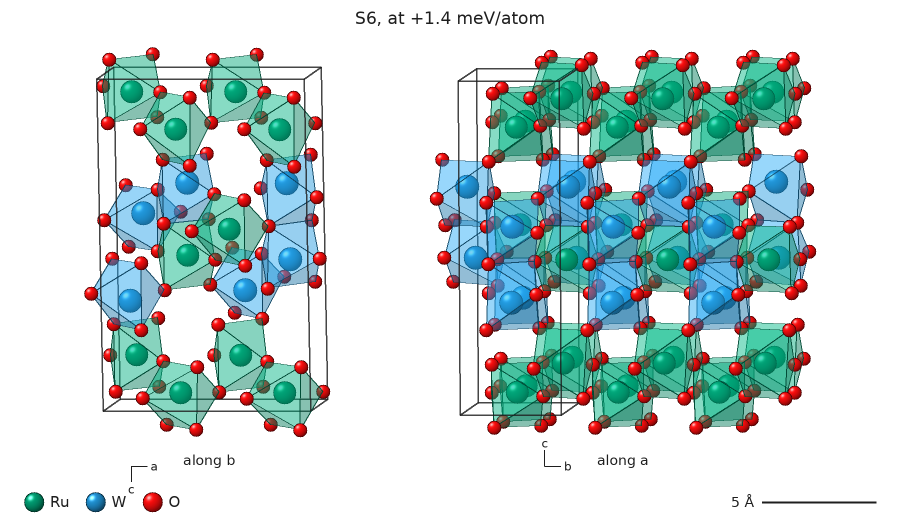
S6, at +1.4 meV/atom, seen along b (left) and along a (right), with its conventional cell outlined. Polyhedra are drawn round Ru and W.

S7, with 56 atoms in the cell that was calculated:
P1; a 6.369, b 7.700, c 12.934, α 77.4, β 87.9, γ 77.6
Ru 0.403 0.914 0.702
Ru 0.899 0.916 0.952
Ru 0.451 0.716 0.978
Ru 0.951 0.720 0.728
Ru 0.504 0.509 0.253
Ru 0.402 0.914 0.203
Ru 0.002 0.509 0.003
Ru 0.905 0.913 0.453
Ru 0.453 0.720 0.476
Ru 0.951 0.715 0.226
W 0.509 0.487 0.755
W 0.012 0.486 0.506
W 0.063 0.271 0.791
W 0.565 0.271 0.524
W 0.063 0.272 0.274
W 0.561 0.273 0.042
O 0.437 0.702 0.825
O 0.571 0.331 0.667
O 0.970 0.708 0.879
O 0.026 0.330 0.633
O 0.394 0.115 0.572
O 0.623 0.891 0.947
O 0.889 0.113 0.819
O 0.126 0.891 0.697
O 0.690 0.891 0.713
O 0.807 0.505 0.763
O 0.701 0.508 0.994
O 0.817 0.112 0.536
O 0.189 0.890 0.963
O 0.306 0.508 0.513
O 0.203 0.508 0.744
O 0.311 0.115 0.783
O 0.526 0.331 0.882
O 0.938 0.701 0.576
O 0.079 0.318 0.919
O 0.475 0.702 0.632
O 0.436 0.708 0.328
O 0.579 0.319 0.170
O 0.975 0.701 0.383
O 0.022 0.319 0.133
O 0.390 0.112 0.071
O 0.629 0.890 0.447
O 0.895 0.114 0.323
O 0.125 0.889 0.198
O 0.691 0.889 0.214
O 0.806 0.507 0.262
O 0.704 0.505 0.493
O 0.809 0.115 0.032
O 0.193 0.891 0.464
O 0.307 0.504 0.013
O 0.201 0.504 0.244
O 0.315 0.113 0.284
O 0.524 0.318 0.384
O 0.934 0.708 0.076
O 0.071 0.331 0.418
O 0.471 0.707 0.130
Ru has 6 O at 1.81–2.03 Å; W has 6 O at 1.78–2.17 Å.
Volume 10.80 Å³/atom. Energy +1.4 meV/atom.
By those neighbours, the Ru polyhedra share corners and edges with one another and form sheets; the W polyhedra share corners with one another and form chains. All the bonds between cations and anions together form a three-dimensional network.

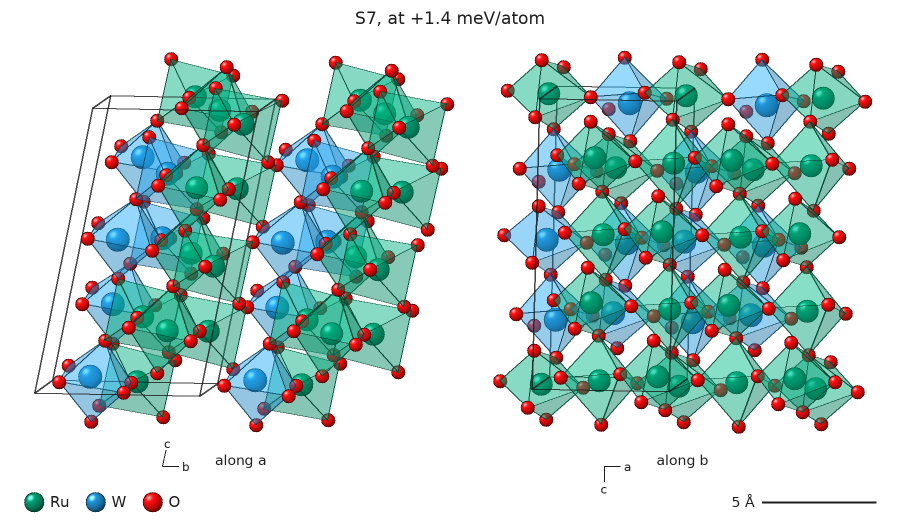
S7, at +1.4 meV/atom, seen along a (left) and along b (right), with its conventional cell outlined. Polyhedra are drawn round Ru and W.

S8, with 56 atoms in the cell that was calculated:
P1; a 4.627, b 8.892, c 14.697, α 89.7, β 89.7, γ 89.9
Ru 0.997 0.120 0.454
Ru 0.004 0.875 0.057
Ru 0.503 0.877 0.550
Ru 0.506 0.127 0.948
Ru 0.501 0.125 0.153
Ru 0.993 0.875 0.850
Ru 0.001 0.375 0.056
Ru 0.503 0.625 0.945
Ru 0.502 0.624 0.155
Ru 0.015 0.375 0.848
W 0.513 0.886 0.332
W 0.491 0.115 0.734
W 0.000 0.624 0.440
W 0.498 0.369 0.562
W 0.489 0.362 0.335
W 0.989 0.637 0.668
O 0.800 0.992 0.143
O 0.189 0.744 0.361
O 0.321 0.013 0.847
O 0.680 0.753 0.646
O 0.680 0.731 0.050
O 0.322 0.981 0.447
O 0.184 0.773 0.952
O 0.801 0.005 0.535
O 0.814 0.004 0.356
O 0.203 0.756 0.143
O 0.326 0.005 0.648
O 0.701 0.740 0.861
O 0.675 0.758 0.449
O 0.324 0.018 0.050
O 0.170 0.737 0.550
O 0.829 0.986 0.952
O 0.666 0.753 0.254
O 0.321 0.998 0.252
O 0.171 0.752 0.748
O 0.804 0.996 0.757
O 0.799 0.492 0.143
O 0.183 0.243 0.360
O 0.306 0.511 0.861
O 0.677 0.250 0.647
O 0.682 0.233 0.050
O 0.324 0.489 0.452
O 0.180 0.266 0.952
O 0.826 0.514 0.549
O 0.815 0.506 0.360
O 0.203 0.258 0.142
O 0.315 0.497 0.638
O 0.694 0.238 0.848
O 0.677 0.274 0.451
O 0.325 0.518 0.050
O 0.201 0.243 0.543
O 0.822 0.478 0.951
O 0.674 0.249 0.254
O 0.339 0.496 0.256
O 0.206 0.254 0.756
O 0.846 0.501 0.746
Ru has 6 O at 1.80–2.03 Å; W has 6 O at 1.77–2.22 Å.
Volume 10.80 Å³/atom. Energy +2.5 meV/atom.
By those neighbours, the Ru polyhedra share corners and edges with one another and form chains and sheets; the W polyhedra share corners and edges with one another and form chains. All the bonds between cations and anions together form a three-dimensional network.

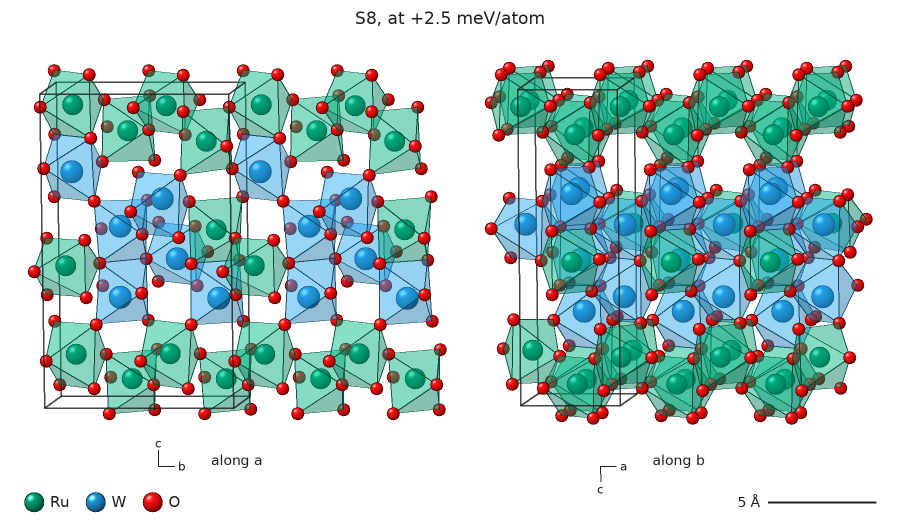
S8, at +2.5 meV/atom, seen along a (left) and along b (right), with its conventional cell outlined. Polyhedra are drawn round Ru and W.

S9, with 28 atoms in the cell that was calculated:
C2; a 9.996, b 14.798, c 4.625, α 90.0, β 117.3, γ 90.0
Ru 2b 0.500 0.952 0.500
Ru 4c 0.258 0.850 0.772
Ru 2a 0.000 0.757 0.000
Ru 2b 0.500 0.747 0.500
W 2b 0.500 0.530 0.500
W 4c 0.236 0.636 0.731
O 4c 0.390 0.849 0.568
O 4c 0.153 0.747 0.466
O 4c 0.367 0.746 0.041
O 4c 0.127 0.551 0.455
O 4c 0.632 0.558 0.942
O 4c 0.370 0.939 0.072
O 4c 0.114 0.660 0.914
O 4c 0.386 0.645 0.568
O 4c 0.127 0.951 0.469
O 4c 0.116 0.839 0.922
Ru has 6 O at 1.81–2.06 Å; W has 6 O at 1.77–2.17 Å.
Volume 10.85 Å³/atom. Energy +3.8 meV/atom.
By those neighbours, the Ru polyhedra share corners and edges with one another and form sheets; the W polyhedra share corners with one another and form chains. All the bonds between cations and anions together form a three-dimensional network.

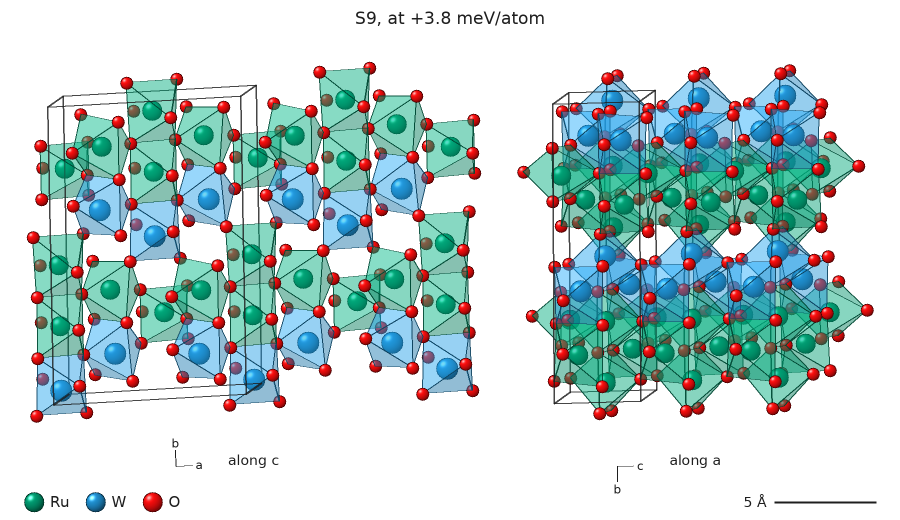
S9, at +3.8 meV/atom, seen along c (left) and along a (right), with its conventional cell outlined. Polyhedra are drawn round Ru and W.

S10, with 56 atoms in the cell that was calculated:
P1; a 4.659, b 8.922, c 14.528, α 89.9, β 89.9, γ 89.6
Ru 0.493 0.006 0.305
Ru 0.502 0.251 0.693
Ru 0.000 0.246 0.202
Ru 0.002 0.000 0.806
Ru 0.011 0.239 0.414
Ru 0.010 0.015 0.595
Ru 0.501 0.250 0.901
Ru 0.001 0.499 0.805
Ru 0.995 0.486 0.592
Ru 0.502 0.749 0.902
W 0.515 0.010 0.082
W 0.505 0.496 0.315
W 0.502 0.749 0.685
W 0.001 0.751 0.191
W 0.987 0.762 0.418
W 0.484 0.488 0.084
O 0.314 0.139 0.604
O 0.688 0.381 0.396
O 0.799 0.118 0.891
O 0.181 0.372 0.106
O 0.172 0.390 0.699
O 0.826 0.138 0.305
O 0.676 0.359 0.797
O 0.321 0.111 0.199
O 0.316 0.115 0.394
O 0.689 0.362 0.604
O 0.812 0.128 0.106
O 0.203 0.382 0.891
O 0.184 0.360 0.303
O 0.830 0.110 0.701
O 0.669 0.393 0.203
O 0.326 0.141 0.797
O 0.170 0.366 0.502
O 0.822 0.127 0.503
O 0.673 0.375 0.003
O 0.324 0.123 0.002
O 0.316 0.631 0.605
O 0.680 0.879 0.398
O 0.800 0.617 0.891
O 0.192 0.869 0.112
O 0.184 0.891 0.700
O 0.819 0.639 0.300
O 0.678 0.855 0.796
O 0.316 0.609 0.205
O 0.312 0.618 0.392
O 0.692 0.869 0.607
O 0.808 0.632 0.114
O 0.204 0.881 0.891
O 0.167 0.855 0.302
O 0.823 0.608 0.698
O 0.680 0.890 0.203
O 0.327 0.643 0.796
O 0.169 0.880 0.497
O 0.847 0.624 0.497
O 0.667 0.876 0.004
O 0.338 0.623 0.005
Ru has 6 O at 1.81–2.10 Å; W has 6 O at 1.78–2.20 Å.
Volume 10.78 Å³/atom. Energy +5.0 meV/atom.
By those neighbours, the Ru polyhedra share corners and edges with one another and form sheets; the W polyhedra share corners and edges with one another and form isolated groups and chains. All the bonds between cations and anions together form a three-dimensional network.

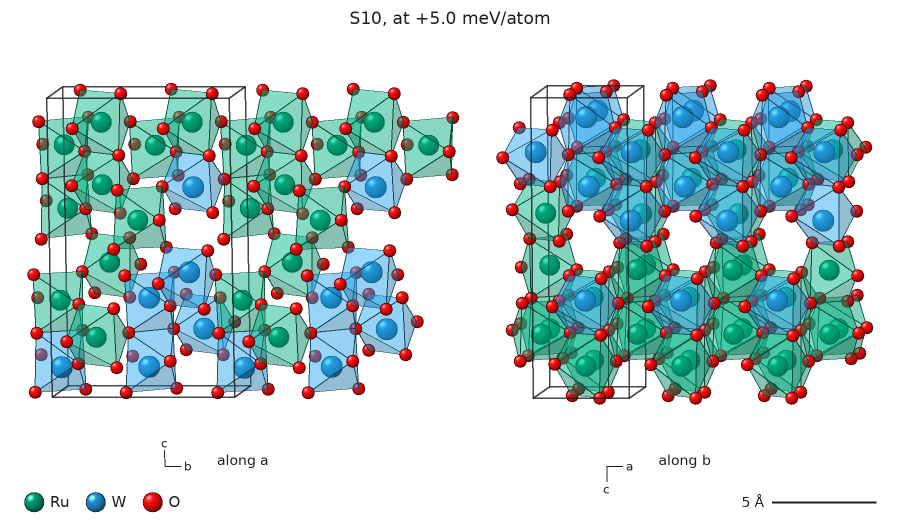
S10, at +5.0 meV/atom, seen along a (left) and along b (right), with its conventional cell outlined. Polyhedra are drawn round Ru and W.

S11, with 56 atoms in the cell that was calculated:
P1; a 4.467, b 7.613, c 17.846, α 96.4, β 90.5, γ 90.2
Ru 0.493 0.335 0.950
Ru 0.508 0.092 0.702
Ru 0.006 0.799 0.601
Ru 0.003 0.397 0.800
Ru 0.998 0.039 0.851
Ru 0.506 0.837 0.452
Ru 0.983 0.288 0.097
Ru 0.513 0.212 0.393
Ru 0.997 0.905 0.304
Ru 0.014 0.533 0.360
W 0.009 0.176 0.547
W 0.493 0.490 0.652
W 0.515 0.722 0.889
W 0.000 0.670 0.046
W 0.505 0.576 0.207
W 0.482 0.982 0.153
O 0.237 0.761 0.981
O 0.741 0.740 0.525
O 0.272 0.892 0.672
O 0.760 0.611 0.822
O 0.716 0.572 0.970
O 0.216 0.941 0.530
O 0.792 0.028 0.618
O 0.283 0.479 0.882
O 0.258 0.132 0.924
O 0.765 0.359 0.575
O 0.779 0.266 0.869
O 0.287 0.237 0.630
O 0.742 0.912 0.920
O 0.261 0.580 0.583
O 0.249 0.823 0.833
O 0.251 0.520 0.731
O 0.738 0.987 0.772
O 0.724 0.320 0.719
O 0.222 0.178 0.781
O 0.758 0.666 0.669
O 0.237 0.266 0.479
O 0.720 0.237 0.021
O 0.266 0.391 0.174
O 0.777 0.105 0.326
O 0.722 0.071 0.469
O 0.203 0.435 0.030
O 0.777 0.522 0.119
O 0.293 0.977 0.381
O 0.282 0.633 0.430
O 0.760 0.852 0.077
O 0.790 0.762 0.373
O 0.278 0.727 0.132
O 0.742 0.422 0.417
O 0.253 0.077 0.085
O 0.241 0.325 0.335
O 0.245 0.020 0.233
O 0.736 0.476 0.271
O 0.709 0.809 0.220
O 0.223 0.675 0.283
O 0.752 0.156 0.168
Ru has 6 O at 1.79–2.07 Å; W has 6 O at 1.77–2.13 Å.
Volume 10.77 Å³/atom. Energy +5.8 meV/atom.
By those neighbours, the Ru polyhedra share corners and edges with one another and form sheets; the W polyhedra share corners and edges with one another and form chains. All the bonds between cations and anions together form a three-dimensional network.

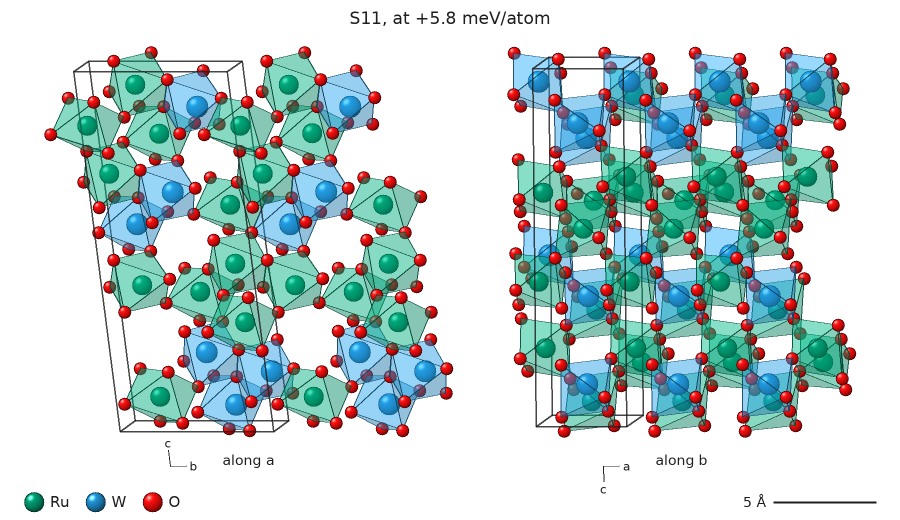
S11, at +5.8 meV/atom, seen along a (left) and along b (right), with its conventional cell outlined. Polyhedra are drawn round Ru and W.

S12, with 56 atoms in the cell that was calculated:
P1; a 4.453, b 9.255, c 15.368, α 72.6, β 89.9, γ 89.4
Ru 0.993 0.409 0.694
Ru 0.001 0.404 0.191
Ru 0.991 0.290 0.403
Ru 0.500 0.705 0.097
Ru 0.006 0.899 0.694
Ru 0.505 0.105 0.300
Ru 0.500 0.603 0.797
Ru 0.997 0.906 0.194
Ru 0.500 0.704 0.593
Ru 0.501 0.203 0.094
W 0.498 0.596 0.311
W 0.499 0.098 0.806
W 0.501 0.210 0.582
W 0.015 0.302 0.916
W 0.012 0.806 0.415
W 0.985 0.785 0.917
O 0.740 0.651 0.389
O 0.242 0.353 0.606
O 0.767 0.551 0.106
O 0.256 0.462 0.893
O 0.218 0.762 0.301
O 0.712 0.238 0.699
O 0.289 0.563 0.202
O 0.782 0.443 0.798
O 0.766 0.547 0.607
O 0.267 0.459 0.389
O 0.737 0.155 0.885
O 0.233 0.847 0.109
O 0.281 0.564 0.698
O 0.781 0.441 0.297
O 0.218 0.264 0.799
O 0.712 0.737 0.203
O 0.244 0.669 0.494
O 0.751 0.335 0.501
O 0.244 0.164 0.995
O 0.749 0.338 0.995
O 0.729 0.157 0.385
O 0.234 0.848 0.607
O 0.764 0.047 0.107
O 0.262 0.963 0.885
O 0.212 0.265 0.296
O 0.720 0.740 0.698
O 0.284 0.065 0.200
O 0.781 0.939 0.799
O 0.758 0.043 0.606
O 0.254 0.967 0.393
O 0.744 0.648 0.893
O 0.237 0.349 0.105
O 0.287 0.064 0.700
O 0.782 0.939 0.299
O 0.218 0.761 0.799
O 0.719 0.242 0.197
O 0.256 0.167 0.498
O 0.746 0.841 0.494
O 0.251 0.671 0.996
O 0.755 0.842 0.996
Ru has 6 O at 1.78–2.03 Å; W has 6 O at 1.79–2.16 Å.
Volume 10.79 Å³/atom. Energy +5.8 meV/atom.
By those neighbours, the Ru polyhedra share corners and edges with one another and form chains and sheets; the W polyhedra share corners and edges with one another and form chains. All the bonds between cations and anions together form a three-dimensional network.

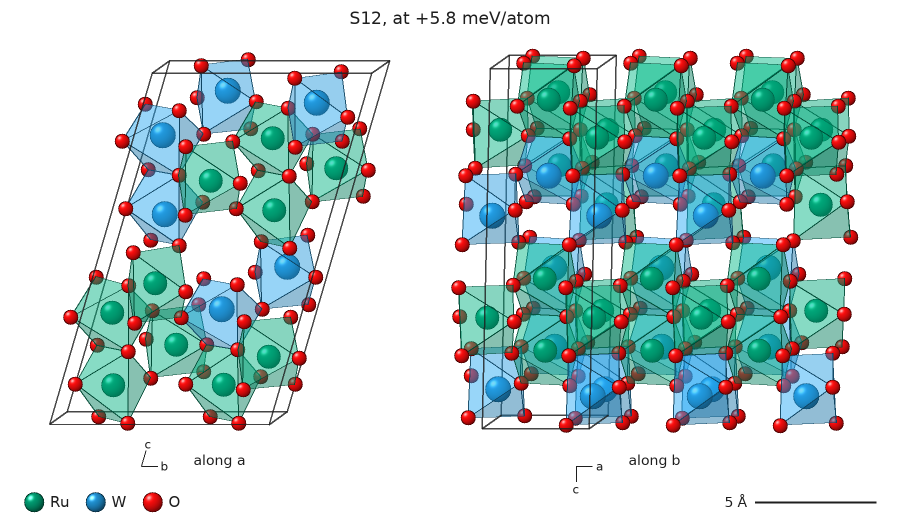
S12, at +5.8 meV/atom, seen along a (left) and along b (right), with its conventional cell outlined. Polyhedra are drawn round Ru and W.

S13, with 56 atoms in the cell that was calculated:
P1; a 7.615, b 8.917, c 9.332, α 89.6, β 72.1, γ 89.8
Ru 0.606 0.004 0.600
Ru 0.180 0.001 0.703
Ru 0.389 0.246 0.401
Ru 0.387 0.752 0.901
Ru 0.611 0.996 0.093
Ru 0.196 0.005 0.192
Ru 0.816 0.764 0.797
Ru 0.393 0.245 0.903
Ru 0.196 0.499 0.199
Ru 0.816 0.232 0.789
W 0.377 0.751 0.403
W 0.835 0.759 0.299
W 0.620 0.500 0.596
W 0.169 0.487 0.715
W 0.835 0.240 0.283
W 0.633 0.497 0.086
O 0.792 0.876 0.460
O 0.214 0.129 0.541
O 0.212 0.869 0.847
O 0.795 0.120 0.143
O 0.602 0.139 0.434
O 0.403 0.886 0.558
O 0.397 0.113 0.736
O 0.602 0.854 0.264
O 0.996 0.125 0.339
O 0.997 0.874 0.164
O 0.776 0.378 0.461
O 0.220 0.629 0.535
O 0.203 0.370 0.860
O 0.786 0.620 0.144
O 0.598 0.638 0.438
O 0.397 0.392 0.565
O 0.402 0.603 0.734
O 0.602 0.361 0.256
O 0.992 0.623 0.332
O 0.996 0.371 0.169
O 0.785 0.884 0.957
O 0.223 0.135 0.041
O 0.216 0.866 0.349
O 0.785 0.111 0.645
O 0.600 0.356 0.759
O 0.399 0.889 0.061
O 0.405 0.105 0.234
O 0.598 0.860 0.762
O 0.605 0.137 0.934
O 0.996 0.883 0.661
O 0.792 0.381 0.953
O 0.217 0.631 0.045
O 0.220 0.367 0.341
O 0.781 0.617 0.648
O 0.600 0.640 0.939
O 0.412 0.394 0.058
O 0.411 0.611 0.235
O 0.009 0.368 0.662
O 0.010 0.628 0.820
O 0.998 0.119 0.838
Ru has 6 O at 1.78–2.09 Å; W has 6 O at 1.78–2.16 Å.
Volume 10.77 Å³/atom. Energy +5.8 meV/atom.
By those neighbours, the Ru polyhedra share corners and edges with one another and form a three-dimensional network; the W polyhedra share corners and edges with one another and form isolated groups. All the bonds between cations and anions together form a three-dimensional network.

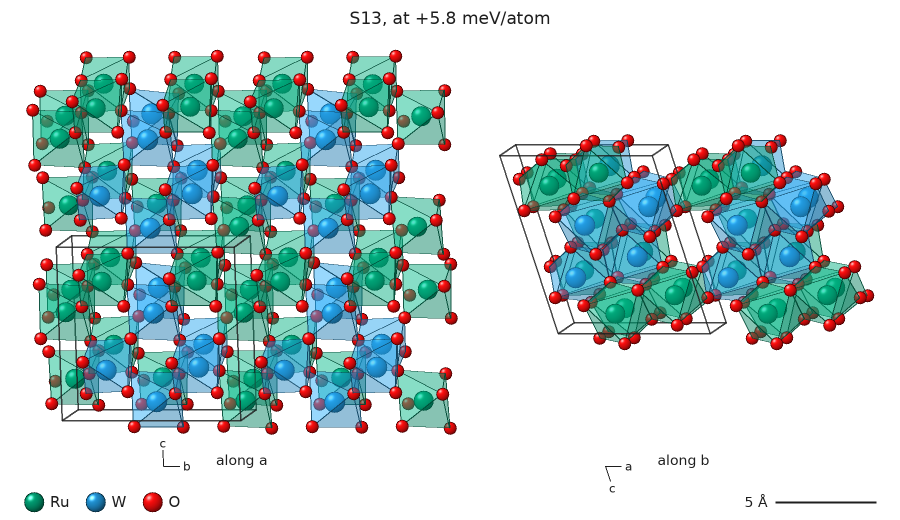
S13, at +5.8 meV/atom, seen along a (left) and along b (right), with its conventional cell outlined. Polyhedra are drawn round Ru and W.

S14, with 56 atoms in the cell that was calculated:
P1; a 4.467, b 9.311, c 15.220, α 72.4, β 89.9, γ 89.6
Ru 0.996 0.098 0.298
Ru 0.006 0.104 0.805
Ru 0.504 0.401 0.192
Ru 0.993 0.214 0.595
Ru 0.001 0.207 0.087
Ru 0.507 0.398 0.696
Ru 0.499 0.908 0.188
Ru 0.511 0.811 0.400
Ru 0.492 0.284 0.912
Ru 0.000 0.699 0.097
W 0.494 0.909 0.689
W 0.489 0.281 0.414
W 0.515 0.802 0.917
W 0.002 0.595 0.311
W 0.993 0.591 0.812
W 0.016 0.701 0.582
O 0.773 0.961 0.384
O 0.271 0.044 0.607
O 0.735 0.351 0.103
O 0.243 0.651 0.887
O 0.287 0.941 0.294
O 0.783 0.063 0.701
O 0.217 0.237 0.197
O 0.725 0.763 0.799
O 0.745 0.853 0.611
O 0.249 0.142 0.393
O 0.757 0.961 0.897
O 0.264 0.045 0.100
O 0.227 0.740 0.699
O 0.721 0.265 0.298
O 0.294 0.938 0.797
O 0.780 0.064 0.194
O 0.243 0.836 0.501
O 0.758 0.171 0.494
O 0.248 0.835 0.996
O 0.743 0.663 0.996
O 0.760 0.464 0.390
O 0.256 0.540 0.603
O 0.736 0.844 0.105
O 0.229 0.147 0.894
O 0.282 0.439 0.301
O 0.795 0.566 0.702
O 0.213 0.736 0.202
O 0.718 0.260 0.802
O 0.730 0.349 0.611
O 0.232 0.655 0.389
O 0.769 0.460 0.894
O 0.266 0.546 0.107
O 0.220 0.240 0.700
O 0.720 0.765 0.296
O 0.282 0.437 0.800
O 0.787 0.560 0.203
O 0.259 0.335 0.497
O 0.747 0.670 0.503
O 0.259 0.337 0.000
O 0.756 0.165 0.996
Ru has 6 O at 1.78–2.08 Å; W has 6 O at 1.77–2.15 Å.
Volume 10.77 Å³/atom. Energy +5.8 meV/atom.
By those neighbours, the Ru polyhedra share corners and edges with one another and form sheets; the W polyhedra share corners and edges with one another and form chains. All the bonds between cations and anions together form a three-dimensional network.

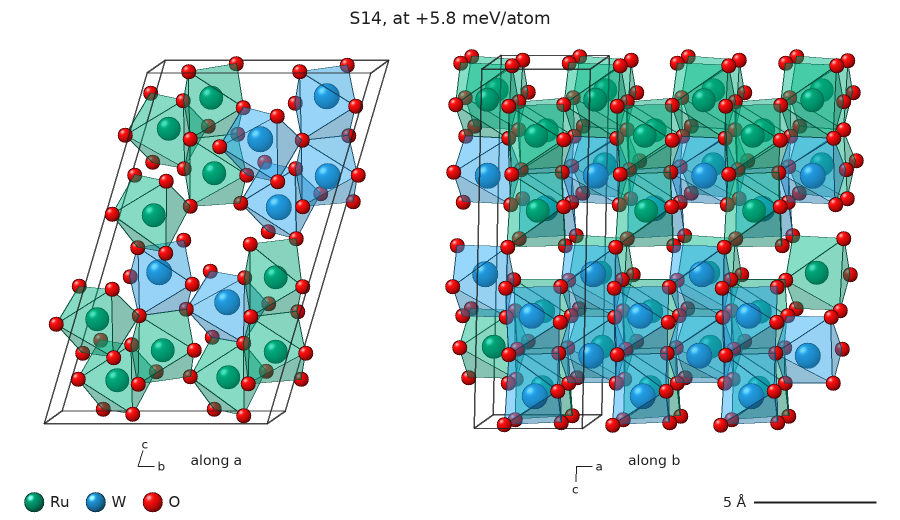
S14, at +5.8 meV/atom, seen along a (left) and along b (right), with its conventional cell outlined. Polyhedra are drawn round Ru and W.

S15, with 56 atoms in the cell that was calculated:
P1; a 8.831, b 8.838, c 9.320, α 105.8, β 105.5, γ 110.2
Ru 0.065 0.967 0.515
Ru 0.546 0.452 0.252
Ru 0.404 0.108 0.880
Ru 0.754 0.244 0.253
Ru 0.894 0.600 0.623
Ru 0.054 0.949 0.998
Ru 0.532 0.442 0.736
Ru 0.396 0.103 0.373
Ru 0.758 0.249 0.746
Ru 0.104 0.375 0.626
W 0.633 0.891 0.377
W 0.263 0.732 0.502
W 0.107 0.368 0.126
W 0.634 0.892 0.871
W 0.270 0.732 0.998
W 0.887 0.610 0.124
O 0.543 0.237 0.284
O 0.392 0.885 0.228
O 0.616 0.104 0.017
O 0.766 0.460 0.216
O 0.574 0.678 0.232
O 0.078 0.174 0.974
O 0.831 0.927 0.527
O 0.430 0.310 0.037
O 0.461 0.777 0.464
O 0.729 0.030 0.285
O 0.692 0.572 0.466
O 0.203 0.083 0.729
O 0.971 0.271 0.219
O 0.265 0.955 0.469
O 0.894 0.386 0.483
O 0.047 0.731 0.033
O 0.110 0.608 0.270
O 0.320 0.423 0.270
O 0.932 0.807 0.783
O 0.226 0.535 0.034
O 0.546 0.242 0.783
O 0.395 0.887 0.730
O 0.611 0.104 0.515
O 0.755 0.457 0.712
O 0.576 0.676 0.730
O 0.081 0.170 0.477
O 0.829 0.928 0.023
O 0.412 0.301 0.521
O 0.466 0.772 0.963
O 0.729 0.031 0.780
O 0.692 0.576 0.973
O 0.192 0.069 0.213
O 0.959 0.272 0.714
O 0.268 0.950 0.968
O 0.898 0.393 0.988
O 0.052 0.741 0.536
O 0.112 0.607 0.771
O 0.322 0.416 0.766
O 0.931 0.809 0.279
O 0.227 0.535 0.534
Ru has 6 O at 1.80–2.09 Å; W has 6 O at 1.78–2.18 Å.
Volume 10.76 Å³/atom. Energy +5.9 meV/atom.
By those neighbours, the Ru polyhedra share corners and edges with one another and form a three-dimensional network; the W polyhedra share corners and edges with one another and form chains. All the bonds between cations and anions together form a three-dimensional network.

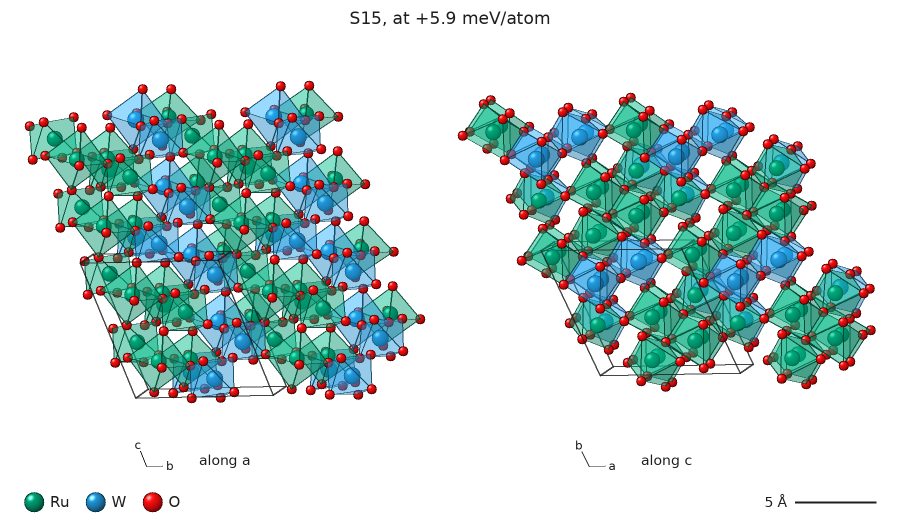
S15, at +5.9 meV/atom, seen along a (left) and along c (right), with its conventional cell outlined. Polyhedra are drawn round Ru and W.

S16, with 56 atoms in the cell that was calculated:
P1; a 4.467, b 9.301, c 14.532, α 89.9, β 90.0, γ 89.6
Ru 0.012 0.741 0.333
Ru 0.510 0.760 0.158
Ru 0.001 0.001 0.845
Ru 0.999 0.748 0.545
Ru 0.002 0.999 0.055
Ru 0.500 0.752 0.943
Ru 0.492 0.240 0.150
Ru 0.000 0.501 0.847
Ru 0.493 0.508 0.443
Ru 0.501 0.249 0.941
W 0.485 0.990 0.664
W 0.510 0.997 0.433
W 0.987 0.262 0.330
W 0.515 0.512 0.666
W 0.006 0.254 0.557
W 0.002 0.502 0.063
O 0.780 0.163 0.446
O 0.710 0.915 0.542
O 0.289 0.838 0.049
O 0.215 0.089 0.949
O 0.750 0.916 0.743
O 0.761 0.165 0.249
O 0.257 0.088 0.743
O 0.239 0.836 0.242
O 0.262 0.096 0.358
O 0.240 0.844 0.641
O 0.776 0.908 0.145
O 0.737 0.150 0.855
O 0.737 0.908 0.351
O 0.763 0.154 0.633
O 0.230 0.096 0.141
O 0.265 0.852 0.856
O 0.227 0.839 0.442
O 0.279 0.090 0.545
O 0.713 0.161 0.046
O 0.787 0.913 0.950
O 0.784 0.662 0.444
O 0.717 0.412 0.548
O 0.280 0.338 0.047
O 0.213 0.588 0.953
O 0.745 0.415 0.746
O 0.740 0.667 0.250
O 0.250 0.586 0.745
O 0.255 0.333 0.251
O 0.274 0.595 0.353
O 0.237 0.347 0.637
O 0.767 0.403 0.141
O 0.736 0.650 0.858
O 0.744 0.412 0.350
O 0.755 0.660 0.641
O 0.235 0.593 0.143
O 0.266 0.352 0.857
O 0.208 0.337 0.449
O 0.278 0.592 0.548
O 0.722 0.663 0.050
O 0.788 0.413 0.953
Ru has 6 O at 1.79–2.07 Å; W has 6 O at 1.77–2.16 Å.
Volume 10.78 Å³/atom. Energy +6.1 meV/atom.
By those neighbours, the Ru polyhedra share corners and edges with one another and form sheets; the W polyhedra share corners and edges with one another and form isolated groups and chains. All the bonds between cations and anions together form a three-dimensional network.

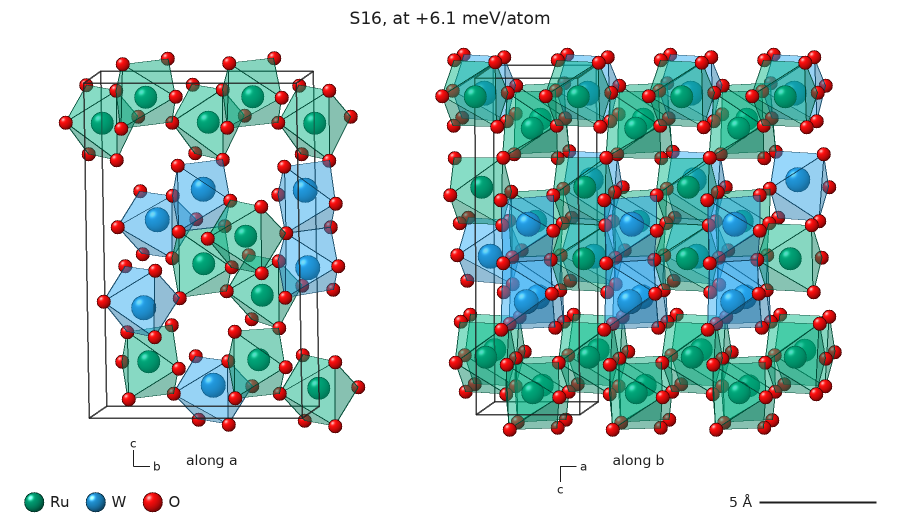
S16, at +6.1 meV/atom, seen along a (left) and along b (right), with its conventional cell outlined. Polyhedra are drawn round Ru and W.

S17, with 56 atoms in the cell that was calculated:
P1; a 4.468, b 9.312, c 14.500, α 89.8, β 90.0, γ 89.6
Ru 0.009 0.237 0.344
Ru 0.510 0.010 0.662
Ru 0.001 0.001 0.838
Ru 0.495 0.002 0.446
Ru 0.996 0.242 0.554
Ru 0.501 0.250 0.940
Ru 0.493 0.739 0.149
Ru 0.004 0.500 0.843
Ru 0.006 0.502 0.049
Ru 0.503 0.749 0.937
W 0.512 0.260 0.163
W 0.001 0.999 0.057
W 0.987 0.758 0.330
W 0.489 0.488 0.665
W 0.508 0.497 0.437
W 0.010 0.753 0.561
O 0.208 0.832 0.451
O 0.283 0.088 0.551
O 0.722 0.160 0.049
O 0.791 0.913 0.947
O 0.246 0.088 0.746
O 0.255 0.829 0.252
O 0.745 0.914 0.749
O 0.743 0.164 0.245
O 0.746 0.908 0.352
O 0.773 0.155 0.643
O 0.242 0.091 0.137
O 0.271 0.850 0.850
O 0.271 0.094 0.360
O 0.233 0.843 0.643
O 0.771 0.900 0.136
O 0.734 0.153 0.853
O 0.781 0.159 0.449
O 0.720 0.912 0.550
O 0.283 0.837 0.044
O 0.215 0.086 0.948
O 0.219 0.336 0.450
O 0.277 0.587 0.548
O 0.715 0.661 0.043
O 0.784 0.412 0.948
O 0.261 0.587 0.744
O 0.243 0.330 0.243
O 0.754 0.413 0.744
O 0.759 0.664 0.249
O 0.731 0.402 0.356
O 0.761 0.654 0.636
O 0.230 0.597 0.134
O 0.264 0.350 0.855
O 0.257 0.591 0.359
O 0.246 0.340 0.645
O 0.752 0.410 0.143
O 0.742 0.650 0.852
O 0.775 0.660 0.448
O 0.708 0.413 0.545
O 0.284 0.335 0.047
O 0.224 0.589 0.945
Ru has 6 O at 1.78–2.09 Å; W has 6 O at 1.77–2.15 Å.
Volume 10.77 Å³/atom. Energy +6.2 meV/atom.
By those neighbours, the Ru polyhedra share corners and edges with one another and form sheets; the W polyhedra share corners and edges with one another and form chains. All the bonds between cations and anions together form a three-dimensional network.

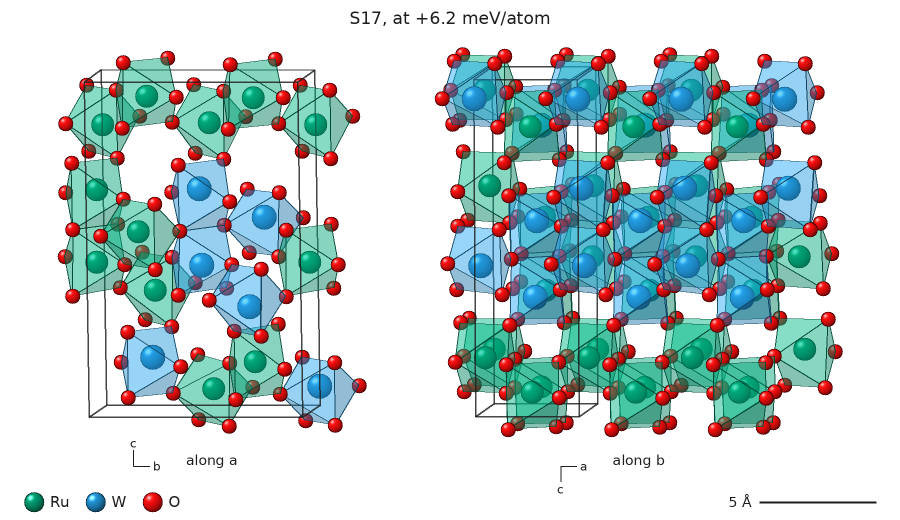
S17, at +6.2 meV/atom, seen along a (left) and along b (right), with its conventional cell outlined. Polyhedra are drawn round Ru and W.

S18, with 56 atoms in the cell that was calculated:
P1; a 4.660, b 8.922, c 14.512, α 90.0, β 90.1, γ 90.6
Ru 0.924 0.724 0.659
Ru 0.412 0.707 0.157
Ru 0.417 0.960 0.560
Ru 0.408 0.712 0.949
Ru 0.913 0.459 0.057
Ru 0.907 0.193 0.663
Ru 0.925 0.946 0.842
Ru 0.412 0.208 0.151
Ru 0.914 0.206 0.455
Ru 0.913 0.954 0.058
W 0.400 0.971 0.335
W 0.899 0.470 0.835
W 0.915 0.709 0.441
W 0.427 0.444 0.336
W 0.411 0.457 0.569
W 0.415 0.205 0.937
O 0.088 0.097 0.556
O 0.234 0.847 0.454
O 0.088 0.565 0.950
O 0.234 0.817 0.052
O 0.248 0.835 0.257
O 0.737 0.833 0.751
O 0.588 0.083 0.254
O 0.082 0.589 0.756
O 0.599 0.070 0.651
O 0.723 0.827 0.363
O 0.597 0.588 0.856
O 0.711 0.839 0.145
O 0.230 0.847 0.649
O 0.100 0.087 0.359
O 0.230 0.823 0.860
O 0.115 0.574 0.144
O 0.747 0.820 0.551
O 0.588 0.068 0.452
O 0.743 0.846 0.950
O 0.590 0.601 0.050
O 0.097 0.600 0.552
O 0.242 0.354 0.455
O 0.094 0.066 0.951
O 0.236 0.314 0.046
O 0.240 0.332 0.255
O 0.755 0.332 0.756
O 0.577 0.580 0.258
O 0.082 0.076 0.753
O 0.602 0.578 0.646
O 0.729 0.329 0.359
O 0.600 0.087 0.858
O 0.710 0.340 0.142
O 0.227 0.342 0.649
O 0.104 0.589 0.364
O 0.222 0.325 0.859
O 0.113 0.076 0.143
O 0.730 0.318 0.557
O 0.600 0.568 0.457
O 0.731 0.347 0.951
O 0.587 0.099 0.047
Ru has 6 O at 1.80–2.08 Å; W has 6 O at 1.77–2.22 Å.
Volume 10.77 Å³/atom. Energy +6.2 meV/atom.

S19, with 56 atoms in the cell that was calculated:
P1; a 8.804, b 8.820, c 9.321, α 105.2, β 104.9, γ 110.6
Ru 0.947 0.053 0.002
Ru 0.377 0.103 0.615
Ru 0.451 0.548 0.248
Ru 0.245 0.760 0.254
Ru 0.106 0.401 0.374
Ru 0.968 0.064 0.502
Ru 0.442 0.528 0.750
Ru 0.600 0.894 0.123
Ru 0.249 0.752 0.751
Ru 0.103 0.398 0.878
W 0.611 0.886 0.626
W 0.730 0.269 0.001
W 0.893 0.635 0.392
W 0.365 0.107 0.110
W 0.733 0.262 0.496
W 0.891 0.631 0.886
O 0.461 0.767 0.399
O 0.608 0.108 0.589
O 0.391 0.893 0.656
O 0.237 0.549 0.110
O 0.416 0.320 0.601
O 0.172 0.076 0.151
O 0.172 0.083 0.650
O 0.571 0.693 0.167
O 0.534 0.229 0.847
O 0.272 0.969 0.901
O 0.309 0.430 0.332
O 0.811 0.931 0.592
O 0.028 0.726 0.095
O 0.928 0.831 0.354
O 0.102 0.612 0.344
O 0.955 0.265 0.642
O 0.886 0.395 0.411
O 0.677 0.574 0.395
O 0.069 0.193 0.918
O 0.774 0.467 0.155
O 0.455 0.753 0.892
O 0.606 0.113 0.088
O 0.386 0.897 0.157
O 0.241 0.540 0.608
O 0.422 0.321 0.103
O 0.926 0.828 0.852
O 0.948 0.267 0.141
O 0.576 0.690 0.661
O 0.535 0.222 0.345
O 0.271 0.959 0.402
O 0.302 0.414 0.838
O 0.805 0.930 0.083
O 0.032 0.731 0.600
O 0.742 0.052 0.361
O 0.104 0.613 0.841
O 0.729 0.046 0.855
O 0.885 0.391 0.910
O 0.675 0.575 0.893
O 0.082 0.201 0.413
O 0.774 0.458 0.655
Ru has 6 O at 1.80–2.10 Å; W has 6 O at 1.77–2.18 Å.
Volume 10.76 Å³/atom. Energy +6.2 meV/atom.

S20, with 56 atoms in the cell that was calculated:
P1; a 4.455, b 9.253, c 15.371, α 72.6, β 89.9, γ 89.8
Ru 0.994 0.598 0.305
Ru 0.498 0.405 0.194
Ru 0.498 0.302 0.402
Ru 0.998 0.704 0.099
Ru 0.506 0.897 0.698
Ru 0.002 0.102 0.304
Ru 0.000 0.603 0.801
Ru 0.497 0.904 0.198
Ru 0.988 0.716 0.594
Ru 0.998 0.201 0.098
W 0.490 0.410 0.688
W 0.992 0.094 0.810
W 0.011 0.200 0.582
W 0.513 0.302 0.918
W 0.499 0.794 0.417
W 0.483 0.781 0.920
O 0.244 0.652 0.393
O 0.738 0.351 0.612
O 0.262 0.549 0.108
O 0.759 0.460 0.896
O 0.716 0.763 0.302
O 0.221 0.240 0.700
O 0.781 0.562 0.201
O 0.291 0.439 0.797
O 0.263 0.543 0.608
O 0.765 0.456 0.390
O 0.238 0.154 0.886
O 0.733 0.847 0.111
O 0.775 0.564 0.699
O 0.283 0.442 0.298
O 0.722 0.264 0.799
O 0.214 0.739 0.203
O 0.750 0.668 0.497
O 0.241 0.336 0.504
O 0.741 0.163 0.997
O 0.248 0.336 0.997
O 0.232 0.159 0.390
O 0.728 0.849 0.613
O 0.263 0.046 0.111
O 0.762 0.962 0.890
O 0.714 0.265 0.298
O 0.215 0.740 0.700
O 0.781 0.063 0.202
O 0.282 0.938 0.802
O 0.254 0.039 0.605
O 0.752 0.961 0.393
O 0.243 0.643 0.897
O 0.734 0.346 0.108
O 0.792 0.065 0.703
O 0.280 0.941 0.301
O 0.721 0.760 0.803
O 0.215 0.241 0.200
O 0.747 0.165 0.504
O 0.252 0.838 0.500
O 0.749 0.669 0.998
O 0.254 0.841 0.998
Ru has 6 O at 1.78–2.04 Å; W has 6 O at 1.78–2.17 Å.
Volume 10.80 Å³/atom. Energy +6.3 meV/atom.

S21, with 56 atoms in the cell that was calculated:
P1; a 4.453, b 9.257, c 15.384, α 72.5, β 89.8, γ 89.3
Ru 0.502 0.401 0.695
Ru 0.001 0.102 0.793
Ru 0.503 0.402 0.191
Ru 0.492 0.289 0.401
Ru 0.002 0.702 0.097
Ru 0.500 0.902 0.695
Ru 0.006 0.101 0.300
Ru 0.498 0.904 0.194
Ru 0.001 0.700 0.598
Ru 0.001 0.201 0.094
W 0.999 0.595 0.311
W 0.002 0.210 0.579
W 0.488 0.277 0.916
W 0.001 0.593 0.812
W 0.513 0.802 0.417
W 0.514 0.804 0.917
O 0.242 0.648 0.389
O 0.749 0.352 0.605
O 0.269 0.548 0.106
O 0.764 0.457 0.889
O 0.720 0.760 0.302
O 0.223 0.241 0.695
O 0.791 0.561 0.202
O 0.283 0.437 0.802
O 0.271 0.545 0.610
O 0.769 0.456 0.388
O 0.244 0.144 0.890
O 0.735 0.844 0.109
O 0.791 0.559 0.704
O 0.282 0.439 0.296
O 0.719 0.261 0.797
O 0.214 0.735 0.203
O 0.747 0.667 0.496
O 0.253 0.333 0.499
O 0.751 0.163 0.995
O 0.257 0.336 0.995
O 0.230 0.154 0.385
O 0.732 0.842 0.610
O 0.265 0.044 0.108
O 0.756 0.963 0.890
O 0.714 0.263 0.295
O 0.212 0.734 0.704
O 0.784 0.062 0.200
O 0.282 0.939 0.798
O 0.253 0.040 0.606
O 0.754 0.964 0.393
O 0.239 0.652 0.889
O 0.738 0.347 0.105
O 0.778 0.062 0.695
O 0.283 0.936 0.299
O 0.719 0.759 0.802
O 0.220 0.240 0.197
O 0.757 0.165 0.497
O 0.247 0.836 0.496
O 0.746 0.668 0.996
O 0.250 0.840 0.996
Ru has 6 O at 1.78–2.03 Å; W has 6 O at 1.78–2.15 Å.
Volume 10.80 Å³/atom. Energy +6.3 meV/atom.

S22, with 56 atoms in the cell that was calculated:
P1; a 4.643, b 8.909, c 14.621, α 89.7, β 89.9, γ 89.9
Ru 0.497 0.999 0.703
Ru 0.999 0.257 0.803
Ru 0.006 0.007 0.194
Ru 0.014 0.247 0.596
Ru 0.501 0.002 0.496
Ru 0.483 0.252 0.091
Ru 0.501 0.501 0.691
Ru 0.003 0.745 0.804
Ru 0.986 0.756 0.596
Ru 0.496 0.495 0.904
W 0.505 0.239 0.311
W 0.510 0.008 0.912
W 0.497 0.767 0.308
W 0.000 0.500 0.186
W 0.004 0.504 0.414
W 0.522 0.757 0.083
O 0.333 0.876 0.394
O 0.679 0.112 0.600
O 0.814 0.881 0.103
O 0.200 0.134 0.893
O 0.199 0.122 0.292
O 0.822 0.861 0.702
O 0.676 0.149 0.200
O 0.314 0.889 0.804
O 0.319 0.891 0.600
O 0.677 0.131 0.397
O 0.799 0.870 0.893
O 0.189 0.122 0.110
O 0.174 0.140 0.702
O 0.805 0.887 0.286
O 0.681 0.113 0.803
O 0.323 0.854 0.197
O 0.202 0.132 0.508
O 0.798 0.872 0.508
O 0.670 0.122 0.999
O 0.325 0.877 0.002
O 0.321 0.376 0.388
O 0.691 0.618 0.606
O 0.817 0.384 0.106
O 0.192 0.627 0.891
O 0.177 0.615 0.295
O 0.822 0.357 0.697
O 0.677 0.639 0.197
O 0.328 0.391 0.797
O 0.309 0.385 0.607
O 0.687 0.633 0.386
O 0.810 0.371 0.891
O 0.188 0.620 0.106
O 0.178 0.646 0.698
O 0.828 0.392 0.296
O 0.673 0.607 0.798
O 0.325 0.369 0.199
O 0.157 0.630 0.493
O 0.847 0.377 0.493
O 0.664 0.628 0.002
O 0.338 0.373 0.999
Ru has 6 O at 1.80–2.05 Å; W has 6 O at 1.77–2.17 Å.
Volume 10.80 Å³/atom. Energy +6.3 meV/atom.

S23, with 56 atoms in the cell that was calculated:
P1; a 4.463, b 9.313, c 15.233, α 107.7, β 90.1, γ 90.4
Ru 0.662 0.818 0.811
Ru 0.673 0.704 0.599
Ru 0.163 0.620 0.912
Ru 0.666 0.819 0.303
Ru 0.160 0.518 0.701
Ru 0.158 0.522 0.198
Ru 0.668 0.321 0.807
Ru 0.150 0.110 0.402
Ru 0.674 0.698 0.087
Ru 0.164 0.118 0.903
W 0.668 0.323 0.310
W 0.165 0.010 0.688
W 0.171 0.004 0.183
W 0.176 0.636 0.418
W 0.652 0.222 0.082
W 0.650 0.220 0.584
O 0.412 0.381 0.606
O 0.905 0.451 0.392
O 0.429 0.767 0.899
O 0.928 0.068 0.108
O 0.882 0.855 0.704
O 0.384 0.478 0.302
O 0.944 0.656 0.805
O 0.451 0.679 0.200
O 0.433 0.261 0.388
O 0.935 0.571 0.616
O 0.411 0.381 0.105
O 0.900 0.458 0.896
O 0.943 0.151 0.294
O 0.444 0.175 0.698
O 0.889 0.852 0.195
O 0.381 0.480 0.802
O 0.919 0.251 0.504
O 0.405 0.581 0.499
O 0.917 0.256 0.003
O 0.422 0.084 0.003
O 0.394 0.871 0.610
O 0.889 0.958 0.385
O 0.428 0.261 0.891
O 0.936 0.563 0.108
O 0.884 0.352 0.701
O 0.370 0.977 0.293
O 0.949 0.151 0.796
O 0.446 0.177 0.199
O 0.415 0.776 0.397
O 0.921 0.062 0.609
O 0.401 0.873 0.103
O 0.899 0.965 0.895
O 0.939 0.653 0.303
O 0.450 0.679 0.705
O 0.876 0.353 0.202
O 0.375 0.976 0.797
O 0.908 0.745 0.497
O 0.418 0.086 0.501
O 0.906 0.750 0.999
O 0.410 0.578 0.003
Ru has 6 O at 1.78–2.05 Å; W has 6 O at 1.77–2.15 Å.
Volume 10.77 Å³/atom. Energy +6.6 meV/atom.

S24, with 56 atoms in the cell that was calculated:
P1; a 4.660, b 8.923, c 14.523, α 90.0, β 90.2, γ 90.4
Ru 0.496 0.999 0.695
Ru 0.999 0.249 0.798
Ru 0.000 0.998 0.195
Ru 0.010 0.985 0.406
Ru 0.499 0.251 0.102
Ru 0.500 0.750 0.307
Ru 0.998 0.503 0.195
Ru 0.012 0.761 0.589
Ru 0.992 0.516 0.408
Ru 0.498 0.750 0.097
W 0.500 0.251 0.317
W 0.986 0.240 0.581
W 0.486 0.013 0.919
W 0.500 0.504 0.686
W 0.998 0.754 0.811
W 0.508 0.487 0.917
O 0.691 0.131 0.395
O 0.306 0.384 0.608
O 0.201 0.118 0.111
O 0.811 0.371 0.894
O 0.819 0.393 0.303
O 0.176 0.143 0.696
O 0.323 0.357 0.207
O 0.675 0.108 0.800
O 0.685 0.121 0.602
O 0.314 0.370 0.396
O 0.187 0.130 0.894
O 0.797 0.383 0.111
O 0.814 0.364 0.697
O 0.183 0.108 0.301
O 0.324 0.395 0.798
O 0.677 0.144 0.207
O 0.842 0.377 0.503
O 0.171 0.121 0.502
O 0.324 0.375 0.999
O 0.675 0.125 0.000
O 0.686 0.638 0.397
O 0.318 0.885 0.608
O 0.199 0.618 0.109
O 0.806 0.869 0.890
O 0.829 0.889 0.300
O 0.179 0.642 0.701
O 0.325 0.858 0.202
O 0.677 0.611 0.796
O 0.683 0.621 0.606
O 0.314 0.861 0.396
O 0.184 0.630 0.888
O 0.797 0.882 0.108
O 0.835 0.859 0.700
O 0.169 0.612 0.302
O 0.316 0.887 0.801
O 0.672 0.642 0.202
O 0.824 0.873 0.499
O 0.167 0.634 0.500
O 0.333 0.879 0.996
O 0.658 0.623 0.995
Ru has 6 O at 1.81–2.10 Å; W has 6 O at 1.77–2.22 Å.
Volume 10.78 Å³/atom. Energy +6.6 meV/atom.

S25, with 56 atoms in the cell that was calculated:
P1; a 4.654, b 8.935, c 14.525, α 90.0, β 90.1, γ 90.3
Ru 0.894 0.460 0.846
Ru 0.413 0.705 0.156
Ru 0.419 0.964 0.559
Ru 0.412 0.704 0.945
Ru 0.913 0.458 0.059
Ru 0.902 0.196 0.669
Ru 0.930 0.950 0.849
Ru 0.414 0.206 0.153
Ru 0.914 0.203 0.456
Ru 0.913 0.952 0.059
W 0.927 0.718 0.670
W 0.399 0.967 0.335
W 0.913 0.707 0.444
W 0.430 0.443 0.337
W 0.409 0.451 0.568
W 0.413 0.206 0.938
O 0.085 0.096 0.559
O 0.232 0.847 0.456
O 0.081 0.563 0.951
O 0.237 0.811 0.051
O 0.246 0.832 0.257
O 0.734 0.830 0.751
O 0.116 0.073 0.144
O 0.076 0.585 0.750
O 0.594 0.074 0.648
O 0.721 0.825 0.365
O 0.598 0.590 0.857
O 0.711 0.836 0.145
O 0.230 0.837 0.651
O 0.101 0.085 0.359
O 0.225 0.820 0.859
O 0.114 0.573 0.145
O 0.744 0.812 0.554
O 0.592 0.068 0.452
O 0.741 0.847 0.953
O 0.587 0.597 0.051
O 0.096 0.596 0.553
O 0.245 0.349 0.456
O 0.094 0.065 0.954
O 0.711 0.338 0.143
O 0.241 0.331 0.256
O 0.755 0.329 0.755
O 0.578 0.578 0.259
O 0.079 0.077 0.756
O 0.604 0.573 0.645
O 0.732 0.327 0.360
O 0.601 0.088 0.859
O 0.589 0.079 0.255
O 0.228 0.337 0.650
O 0.107 0.588 0.367
O 0.225 0.323 0.859
O 0.237 0.312 0.048
O 0.732 0.316 0.557
O 0.599 0.565 0.458
O 0.732 0.346 0.953
O 0.590 0.099 0.048
Ru has 6 O at 1.81–2.10 Å; W has 6 O at 1.77–2.21 Å.
Volume 10.79 Å³/atom. Energy +6.6 meV/atom.

S617, with 28 atoms in the cell that was calculated:
C2; a 4.686, b 14.346, c 8.969, α 90.0, β 90.2, γ 90.0
Ru 4c 0.500 0.306 0.257
Ru 2b 0.000 0.197 0.500
Ru 2b 0.000 0.403 0.500
Ru 2a 0.500 0.487 0.000
W 4c 0.498 0.083 0.255
W 2a 0.000 0.213 0.000
O 4c 0.199 0.105 0.377
O 4c 0.300 0.392 0.626
O 4c 0.319 0.197 0.643
O 4c 0.177 0.299 0.389
O 4c 0.322 0.001 0.627
O 4c 0.171 0.100 0.889
O 4c 0.359 0.400 0.131
O 4c 0.326 0.200 0.137
O 4c 0.179 0.294 0.884
O 4c 0.328 0.002 0.130
Ru has 6 O at 1.81–2.06 Å; W has 6 O at 1.77–2.15 Å.
Volume 10.77 Å³/atom. Energy +17.4 meV/atom.
By those neighbours, the Ru polyhedra share corners and edges with one another and form sheets; the W polyhedra share corners with one another and form chains. All the bonds between cations and anions together form a three-dimensional network.

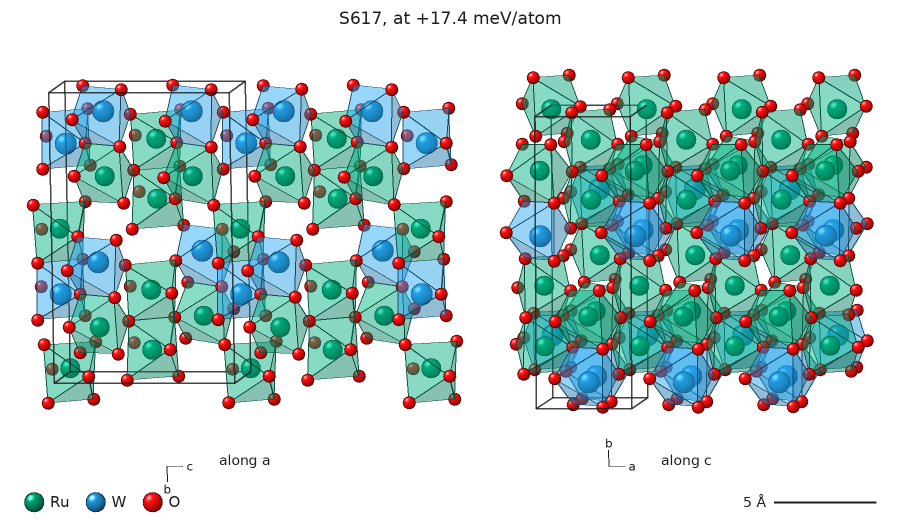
S617, at +17.4 meV/atom, seen along a (left) and along c (right), with its conventional cell outlined. Polyhedra are drawn round Ru and W.

S1124, with 28 atoms in the cell that was calculated:
C2; a 6.387, b 29.307, c 4.539, α 90.0, β 134.5, γ 90.0
Ru 2b 0.500 0.912 0.500
Ru 2b 0.000 0.858 0.500
Ru 2a 0.000 0.664 0.000
Ru 2b 0.000 0.961 0.500
Ru 2a 0.500 0.713 0.000
W 2a 0.500 0.608 0.000
W 2a 0.000 0.551 0.000
W 2b 0.500 0.802 0.500
O 4c 0.727 0.566 0.422
O 4c 0.721 0.956 0.512
O 4c 0.791 0.707 0.017
O 4c 0.801 0.814 0.068
O 4c 0.201 0.609 0.008
O 4c 0.198 0.909 0.892
O 4c 0.312 0.659 0.614
O 4c 0.322 0.762 0.569
O 4c 0.309 0.860 0.511
O 4c 0.246 0.513 0.076
Ru has 6 O at 1.81–2.07 Å; W has 6 O at 1.77–2.11 Å.
Volume 10.82 Å³/atom. Energy +25.5 meV/atom.
By those neighbours, the Ru polyhedra share corners and edges with one another and form sheets; the W polyhedra share corners with one another and form isolated groups and sheets. All the bonds between cations and anions together form a three-dimensional network.

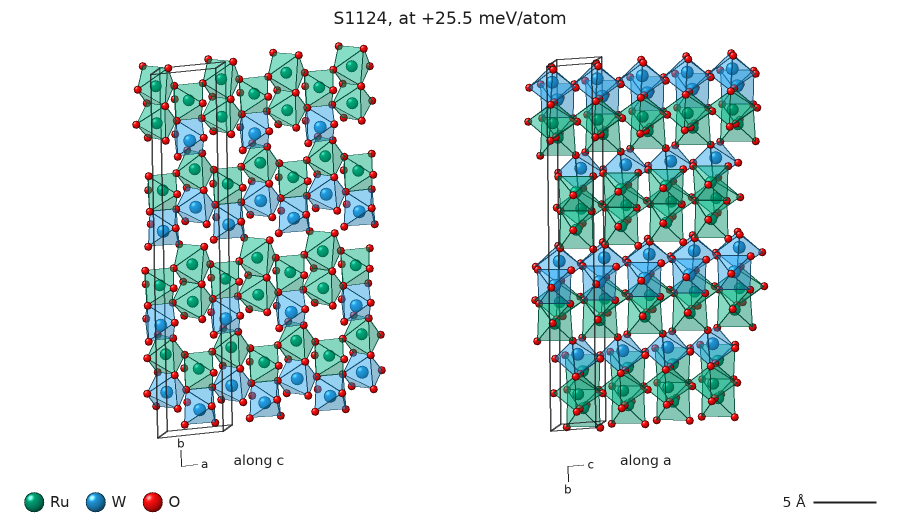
S1124, at +25.5 meV/atom, seen along c (left) and along a (right), with its conventional cell outlined. Polyhedra are drawn round Ru and W.

S1240, with 28 atoms in the cell that was calculated:
C2; a 13.686, b 6.467, c 7.307, α 90.0, β 94.3, γ 90.0
Ru 4c 0.204 0.179 0.196
Ru 4c 0.106 0.661 0.088
Ru 2a 0.000 0.161 0.000
W 4c 0.311 0.704 0.322
W 2b 0.000 0.826 0.500
O 2a 0.000 0.857 0.000
O 4c 0.327 0.174 0.113
O 4c 0.362 0.668 0.059
O 4c 0.402 0.469 0.382
O 4c 0.071 0.155 0.236
O 4c 0.208 0.863 0.203
O 4c 0.206 0.476 0.204
O 4c 0.452 0.170 0.667
O 4c 0.395 0.893 0.372
O 4c 0.241 0.171 0.459
O 2a 0.000 0.469 0.000
Ru has 6 O at 1.78–2.04 Å; W has 4 or 6 O at 1.70–2.19 Å, not counting any longer bonds.
Volume 11.52 Å³/atom. Energy +29.9 meV/atom.
By those neighbours, the Ru polyhedra share corners and edges with one another and form sheets; the W polyhedra share corners with one another and form isolated groups. All the bonds between cations and anions together form a three-dimensional network.

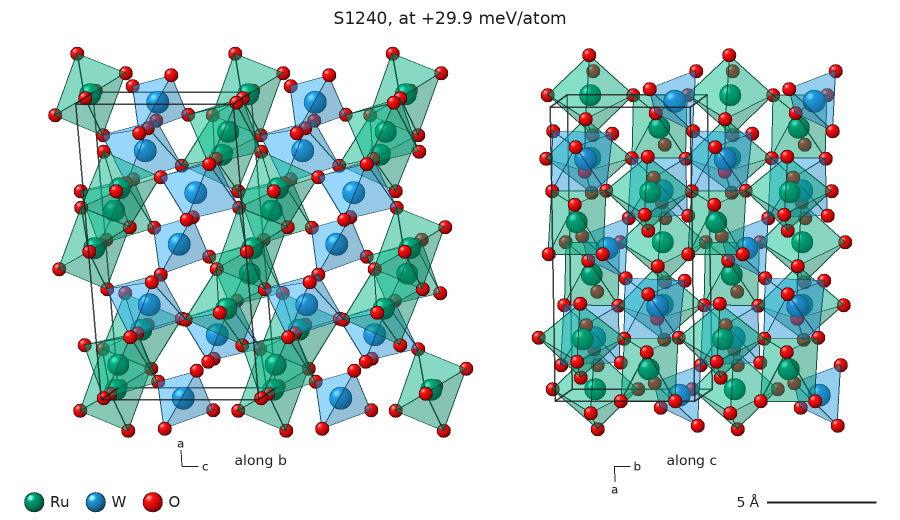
S1240, at +29.9 meV/atom, seen along b (left) and along c (right), with its conventional cell outlined. Polyhedra are drawn round Ru and W.

The lowest state's formation energy from the elements is -1.419 eV per atom. It lies at +67.8 meV/atom against the lowest mixture of the competing phases that were tried. At 0 K in this potential, Ru5W3O20 is unstable against decomposition into WO3, RuO2 and O2. In this potential, at 100, 200, 300, 450, 600, 750 and 900 K Ru5W3O20 is unstable, and would split into RuO2, WO3 and O2 gas.
